# Powder patterns and thermal motion: NiH2BrN, polymorph S53

DFT here is VASP in r²SCAN+rVV10.

The nominal charges in NiH2BrN are Ni +2, H +1, Br -1 and N -3.

The phonons here are calculated in the learned interatomic potential that was used for the structure search.

A powder pattern is how a laboratory would recognise the phase. The lines' places follow from the cell by Bragg's law, λ = 2d sin θ, and their strengths from the structure factor F = Σ f·exp(−2π² g·U·g)·exp(2πi g·r), summed over the atoms. Here g is the reciprocal vector of length 1/d, r an atom's place, U its tensor of mean square displacements, and f its scattering strength. For X-rays f starts at the atomic number and falls with sin θ/λ, and for neutrons it's a fixed length, which doesn't grow with the atomic number. Both come from standard tables for neutral, natural atoms. The wavelength is set to λ = 1.5406 Å (copper Kα₁) throughout.

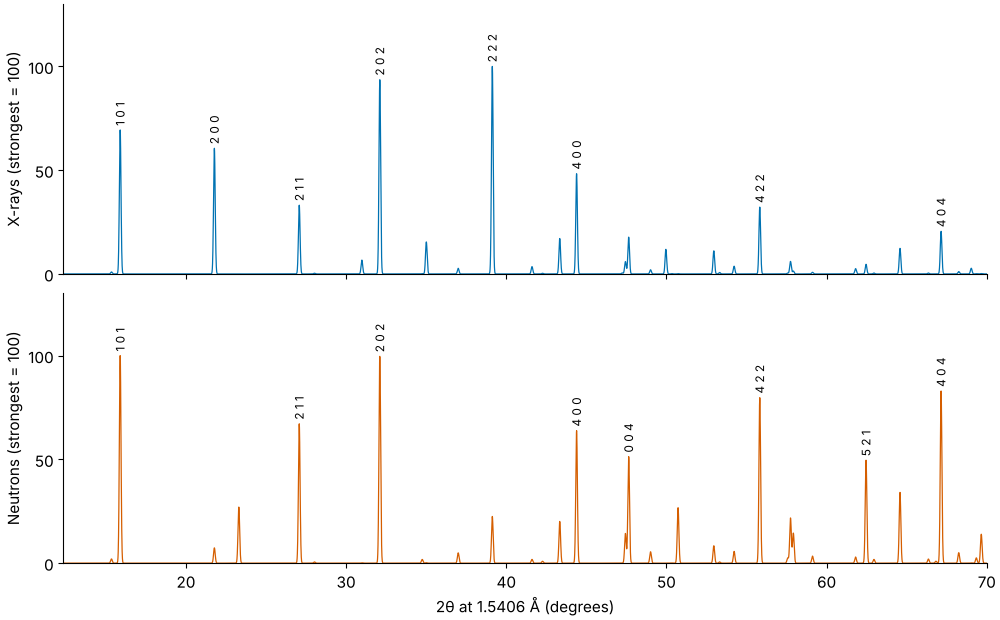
The calculated powder pattern of S53, for X-rays (top) and neutrons (bottom). Lines are given a full width of 0.12°, and some strong peaks are labelled, in the conventional cell of S53, by the reflection that adds the most at their top.

## Polymorph S53

DFT's static cell, in I4/mmm, has a = 8.109, b = 8.109 and c = 7.521 Å, with α = 90.0°, β = 90.0° and γ = 90.0°. The thermal strain comes from the learned potential's phonons in twelve strained cells. To first order it is the elastic compliance times Σ E·γ/V, where E is a mode's energy with its zero-point part, γ its Grüneisen tensor and V the volume. At 300 K that gives 0.59%, 0.59% and 1.44% along a, b and c. The cell then has a = 8.157, b = 8.157 and c = 7.629 Å, with α = 90.0°, β = 90.0° and γ = 90.0°, which is 2.6% larger in volume. The fractional coordinates are left as DFT's.

### Thermal motion

An atom of mass m has U = Σ E·e·e*/(m·ω²), averaged over the mesh's wave vectors and summed over the branches, where E is a mode's energy with its zero-point part and e the atom's part of its eigenvector. These come from the learned potential's harmonic phonons, on a mesh of 10×10×10. A finite mesh misses a little of the longest waves' motion. At 300 K the distinct sites have the following, in Å², with B = 8π²U for the mean.

| Element and Wyckoff letter | x | y | z | Least U | Middle | Greatest | Mean U | B |
| --- | --- | --- | --- | --- | --- | --- | --- | --- |
| H m | 0.2058 | 0.2058 | 0.8937 | 0.0175 | 0.0379 | 0.0648 | 0.0401 | 3.16 |
| N h | 0.7608 | 0.2392 | 0.5000 | 0.0102 | 0.0123 | 0.0196 | 0.0140 | 1.11 |
| Ni j | 0.0000 | 0.2638 | 0.5000 | 0.0102 | 0.0196 | 0.0229 | 0.0176 | 1.39 |
| Br d | 0.5000 | 0.0000 | 0.2500 | 0.0122 | 0.0129 | 0.0129 | 0.0127 | 1.00 |
| Br e | 0.0000 | 0.0000 | 0.7365 | 0.0123 | 0.0158 | 0.0158 | 0.0147 | 1.16 |

| T (K) | Mean U of H | Mean U of N | Mean U of Ni | Mean U of Br |
| --- | --- | --- | --- | --- |
| 0 | 0.0213 | 0.0040 | 0.0029 | 0.0023 |
| 100 | 0.0246 | 0.0062 | 0.0064 | 0.0050 |
| 200 | 0.0317 | 0.0100 | 0.0119 | 0.0093 |
| 300 | 0.0401 | 0.0140 | 0.0176 | 0.0137 |
| 400 | 0.0491 | 0.0182 | 0.0233 | 0.0181 |
| 600 | 0.0683 | 0.0268 | 0.0348 | 0.0271 |
| 900 | 0.0983 | 0.0398 | 0.0521 | 0.0406 |

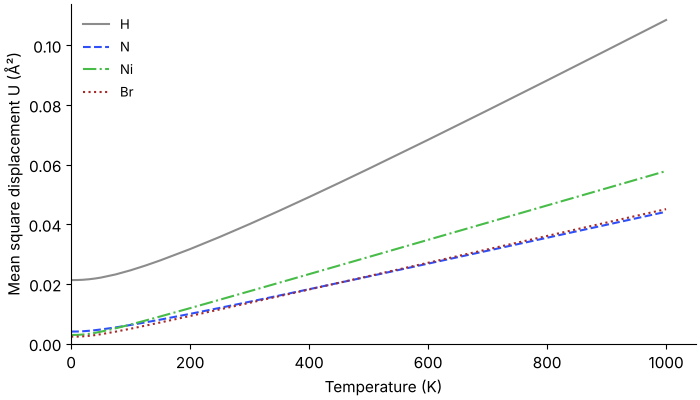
The harmonic mean square displacement along one direction in S53, averaged over directions and over each element's atoms. What remains at 0 K is zero-point motion.

### The strongest X-ray line, worked through

For 2 2 2, d = 2.3004 Å, so 2θ = 39.13° and sin θ/λ = 0.2173 per Å. Each element's sum is over its atoms in the calculated cell of 20, and holds their phases and thermal factors.

| Element | f (electrons) | Sum, real part | Imaginary part |
| --- | --- | --- | --- |
| H | 0.52 | 0.909 | 0.000 |
| N | 4.29 | 3.723 | 0.000 |
| Ni | 21.53 | −3.687 | 0.000 |
| Br | 26.98 | −3.775 | 0.000 |

Adding f times each sum gives |F| = 164.8 electrons. The line's strength is |F|² times the number of equivalent reflections, 8, times the Lorentz and polarisation factor (1 + cos²2θ)/(sin²θ·cos θ) = 15.2. Neutrons have the same form without the factor 1 + cos²2θ.

### Lines

From 2θ = 3.1° to 70°, 38 distinct reflections reach 1% of the strongest for X-rays or for neutrons. Reflections that overlap are listed apart.

| h k l | d (Å) | 2θ (°) | Equivalents | X-ray F (electrons) | X-ray strength (strongest = 100) | Neutron F (fm) | Neutron strength (strongest = 100) |
| --- | --- | --- | --- | --- | --- | --- | --- |
| 1 1 0 | 5.7678 | 15.35 | 4 | 8.5 | 1.0 | 5.6 | 2.0 |
| 1 0 1 | 5.5718 | 15.89 | 8 | 53.0 | 69.4 | 28.7 | 100.0 |
| 2 0 0 | 4.0784 | 21.77 | 4 | 96.8 | 60.5 | 15.0 | 7.4 |
| 0 0 2 | 3.8146 | 23.30 | 2 | 1.9 | 0.0 | 43.3 | 27.0 |
| 2 1 1 | 3.2910 | 27.07 | 16 | 45.0 | 33.1 | 27.9 | 67.1 |
| 2 2 0 | 2.8839 | 30.98 | 4 | 46.7 | 6.7 | 3.1 | 0.2 |
| 2 0 2 | 2.7859 | 32.10 | 8 | 128.4 | 93.7 | 56.5 | 99.7 |
| 3 1 0 | 2.5794 | 34.75 | 8 | 5.6 | 0.2 | 8.1 | 1.8 |
| 3 0 1 | 2.5612 | 35.01 | 8 | 57.3 | 15.4 | 2.8 | 0.2 |
| 1 0 3 | 2.4278 | 37.00 | 8 | 25.5 | 2.7 | 14.4 | 5.0 |
| 2 2 2 | 2.3004 | 39.13 | 8 | 164.8 | 100.0 | 32.2 | 22.5 |
| 3 2 1 | 2.1689 | 41.61 | 16 | 23.4 | 3.5 | 6.8 | 1.8 |
| 2 1 3 | 2.0861 | 43.34 | 16 | 54.0 | 17.1 | 23.5 | 20.1 |
| 4 0 0 | 2.0392 | 44.39 | 4 | 186.5 | 48.3 | 85.7 | 63.8 |
| 4 1 1 | 1.9150 | 47.44 | 16 | 35.3 | 5.9 | 21.5 | 14.3 |
| 0 0 4 | 1.9073 | 47.64 | 2 | 173.1 | 17.7 | 115.5 | 51.3 |
| 3 0 3 | 1.8573 | 49.01 | 8 | 30.0 | 2.0 | 19.3 | 5.5 |
| 4 2 0 | 1.8239 | 49.96 | 8 | 74.7 | 11.9 | 0.9 | 0.0 |
| 4 0 2 | 1.7984 | 50.72 | 8 | 9.2 | 0.2 | 43.9 | 26.7 |
| 2 0 4 | 1.7277 | 52.96 | 8 | 77.4 | 11.1 | 25.5 | 8.4 |
| 3 2 3 | 1.6903 | 54.22 | 16 | 32.5 | 3.7 | 15.1 | 5.7 |
| 4 2 2 | 1.6455 | 55.83 | 16 | 98.8 | 32.2 | 58.0 | 79.7 |
| 5 1 0 | 1.5997 | 57.57 | 8 | 16.4 | 0.4 | 14.8 | 2.5 |
| 5 0 1 | 1.5953 | 57.74 | 8 | 26.3 | 1.1 | 41.4 | 19.3 |
| 4 3 1 | 1.5953 | 57.74 | 16 | 40.4 | 5.0 | 10.4 | 2.5 |
| 2 2 4 | 1.5908 | 57.92 | 8 | 30.4 | 1.4 | 35.9 | 14.4 |
| 4 1 3 | 1.5615 | 59.12 | 16 | 16.5 | 0.8 | 12.5 | 3.4 |
| 1 0 5 | 1.4998 | 61.81 | 8 | 44.3 | 2.6 | 17.1 | 3.0 |
| 5 2 1 | 1.4857 | 62.46 | 16 | 42.5 | 4.6 | 49.8 | 49.6 |
| 5 1 2 | 1.4752 | 62.95 | 16 | 13.2 | 0.4 | 9.6 | 1.8 |
| 4 4 0 | 1.4419 | 64.58 | 4 | 143.8 | 12.3 | 84.6 | 34.1 |
| 2 1 5 | 1.4076 | 66.35 | 16 | 14.0 | 0.4 | 10.4 | 2.0 |
| 4 0 4 | 1.3930 | 67.15 | 8 | 136.8 | 20.5 | 95.9 | 82.9 |
| 5 0 3 | 1.3731 | 68.25 | 8 | 11.6 | 0.1 | 11.0 | 1.1 |
| 4 3 3 | 1.3731 | 68.25 | 16 | 21.7 | 1.0 | 15.0 | 4.0 |
| 6 0 0 | 1.3595 | 69.03 | 4 | 72.7 | 2.7 | 5.1 | 0.1 |
| 3 3 4 | 1.3540 | 69.35 | 8 | 10.9 | 0.1 | 17.1 | 2.5 |
| 4 4 2 | 1.3488 | 69.65 | 8 | 13.5 | 0.2 | 40.3 | 13.9 |

## Limits

As a test, six supercells were drawn from the harmonic phonons' own distribution of displacements, with zero-point motion. This is the rms force that the harmonic constants miss in them, as a share of the whole, at the first of 100, 300 and 600 K where it passes 40%. The test's supercell is smaller than the phonons', and has harmonic constants of its own. A large share need not shift an element's mean frequency much.

| T (K) | All atoms of S53 | H | N | Ni | Br |
| --- | --- | --- | --- | --- | --- |
| 100 | 44% | 44% | 44% | 20% | 26% |

Texture, absorption, anomalous scattering and diffuse scattering are left out. The neutron pattern is the nuclei's alone, with no magnetic lines. In S53 44% of the rms force at 100 K isn't harmonic, so its values at that temperature and above are rough. No separate long-range electric term is added to the phonons, so the splitting of longitudinal from transverse optical modes is missing at Γ and rough near it. Ordinary hydrogen gives neutrons a large incoherent background, and the deuteride's strengths would differ.
